# Field gradients at the nuclei: Se4Si3Cl4, polymorph S1

The nominal charges in Se4Si3Cl4 are Se +4, Si -4 and Cl -1.

A nucleus with a spin above 1/2 isn't spherical, so its energy depends on its direction in the gradient of the electric field at its site. That gradient is a traceless tensor, zero at a cubic site, and comes mostly from the atom's own p and d electrons close to the nucleus. It is therefore a sensitive mark of how a site is bonded. Its principal values are ordered so that |Vxx| ≤ |Vyy| ≤ |Vzz|, and it is described by Vzz and the asymmetry η = |Vxx − Vyy|/|Vzz|. The sign of Vzz means little where η is near 1.

VASP finds the tensor from the all-electron density that the PAW method rebuilds inside each atom. The structures are held as they were relaxed in r²SCAN+rVV10, and the dispersion term, which hardly touches the density, is left out here. Each run is made in r²SCAN and again in LAK, a meta-GGA of another design, and the difference is the error bar. Each functional has its own zero of total energy, so the two energies can't be compared. The bar shows how far a value hangs on the functional, and leaves out the error of the structure, vibrations and spin–orbit coupling. Like atoms' values are averaged. A gradient under 0.005×10²¹ V/m² is within the numerical noise, and gets no η or coupling.

The coupling C_Q = eQVzz/h sets the levels of H = h C_Q [3Iz² − I(I + 1) + η(Ix² − Iy²)]/(4I(2I − 1)), whose transitions in no magnetic field are the lines of quadrupole resonance. Nuclear constants, which are inputs: ³⁵Cl, spin 3/2, Q = -81.7 mb. The usual NMR nuclei of Si, Se have no quadrupole moment, so their gradients split no NMR line.

Polymorph S1 has the space group P1 and 22 atoms in its cell. Within 0.1 Å S1 has the symmetry P-1, so small splittings between sites which that makes alike may be left over from the relaxation.

For reference, SiSe2 and SiCl4 are relaxed in the same way and put through the same calculation. They made up the lowest mixture of competing phases at 0 K in the learned potential of the structure search. DFT may favour another mixture, so a sample that split could hold other phases, with other spectra.

## Se4Si3Cl4, polymorph S1

Within 0.02 Å its space group is P1, and its cell of 22 atoms has these vectors in Å, which fix x, y and z: a₁ = (6.2016, -0.0029, -0.0177); a₂ = (0.0014, 8.0028, 0.0108); a₃ = (0.3261, 1.7747, 12.2885). Each atom's number in VASP's tables for this cell (a supercell has its own), its site and its fractional coordinates are:

```
  1 Si1   0.31460 0.47071 0.43923
  2 Si2   0.81513 0.24153 0.43967
  3 Si3   0.55888 0.35106 0.94387
  4 Si4   0.90139 0.82913 0.06930
  5 Si5   0.14008 0.71127 0.57377
  6 Si6   0.63954 0.94081 0.57345
  7 Cl1   0.92429 0.86732 0.90491
  8 Cl2   0.41305 0.15841 0.88441
  9 Cl3   0.04646 0.60846 0.12576
 10 Cl4   0.87335 0.36120 0.89636
 11 Cl5   0.41409 0.57178 0.88728
 12 Cl6   0.58697 0.81879 0.11688
 13 Cl7   0.04710 0.02184 0.12876
 14 Cl8   0.53577 0.31314 0.10827
 15 Se1   0.18324 0.73696 0.38939
 16 Se2   0.67864 0.00017 0.38873
 17 Se3   0.27128 0.44500 0.62362
 18 Se4   0.77587 0.18220 0.62438
 19 Se5   0.29720 0.92469 0.64697
 20 Se6   0.79631 0.69383 0.64474
 21 Se7   0.65842 0.48846 0.36833
 22 Se8   0.15748 0.25717 0.36620
```

| Site | Atoms in the cell | Neighbours (within 1.2 times either atom's nearest, as they are or scaled by covalent radii, with no atom but hydrogen between; a cation among anions lists only those) |
| --- | --- | --- |
| Si1 | 1 | 4 Se at 2.28–2.29 Å |
| Si2 | 1 | 4 Se at 2.27–2.29 Å |
| Si3 | 1 | 4 Cl at 2.02 Å |
| Si4 | 1 | 4 Cl at 2.02 Å |
| Si5 | 1 | 4 Se at 2.28–2.29 Å |
| Si6 | 1 | 4 Se at 2.27–2.29 Å |
| Cl1 | 1 | 1 Si at 2.02 Å |
| Cl2 | 1 | 1 Si at 2.02 Å |
| Cl3 | 1 | 1 Si at 2.02 Å |
| Cl4 | 1 | 1 Si at 2.02 Å |
| Cl5 | 1 | 1 Si at 2.02 Å |
| Cl6 | 1 | 1 Si at 2.02 Å |
| Cl7 | 1 | 1 Si at 2.02 Å |
| Cl8 | 1 | 1 Si at 2.02 Å |
| Se1 | 1 | 2 Si at 2.28–2.29 Å |
| Se2 | 1 | 2 Si at 2.28 Å |
| Se3 | 1 | 2 Si at 2.28–2.29 Å |
| Se4 | 1 | 2 Si at 2.28 Å |
| Se5 | 1 | 2 Si at 2.28–2.29 Å |
| Se6 | 1 | 2 Si at 2.27–2.28 Å |
| Se7 | 1 | 2 Si at 2.27–2.28 Å |
| Se8 | 1 | 2 Si at 2.28–2.29 Å |

The main run is in r²SCAN, on a 4×3×2 mesh of k-points. Its settings, its last cycles and its gradients are:

```
ENCUT = 600
LASPH = True
EDIFF = 4.4e-06
ISMEAR = 0
SIGMA = 0.03
METAGGA = R2SCAN
LEFG = True

       N       E                     dE             d eps       ncg     rms          rms(c)
DAV:   8    -0.235947587073E+03    0.24560E-04   -0.12479E-04  2976   0.371E-02    0.926E-03
DAV:   9    -0.235947582465E+03    0.46083E-05   -0.30015E-05  2768   0.196E-02    0.726E-03
DAV:  10    -0.235947581837E+03    0.62768E-06   -0.56993E-06  2120   0.830E-03
   1 F= -.23594758E+03 E0= -.23594758E+03  d E =-.674247E-19

Electric field gradients (V/A^2)
---------------------------------------------------------------------
 ion       V_xx      V_yy      V_zz      V_xy      V_xz      V_yz
---------------------------------------------------------------------
   1       2.637    -1.818    -0.819    -2.118     3.713    -1.409
   2       3.509    -3.009    -0.499     2.154     2.947     1.411
   3       0.318    -0.085    -0.234     0.441     0.445     0.036
   4       0.329    -0.060    -0.268     0.452     0.449     0.060
   5       2.634    -1.765    -0.869    -2.050     3.729    -1.401
   6       3.494    -3.019    -0.475     2.081     2.964     1.379
   7     -98.876  -101.838   200.714    -0.700   -13.714    -1.649
   8     -38.316   100.802   -62.486   110.760    50.425    89.429
   9     -37.941   106.070   -68.129  -111.615    49.419   -83.589
  10     175.874  -101.484   -74.390    -0.671   -84.370    -0.044
  11     -38.183   106.211   -68.028  -111.441    49.435   -83.872
  12     175.829  -101.460   -74.369    -0.542   -84.437    -0.004
  13     -38.388   101.018   -62.630   110.696    50.324    89.384
  14     -98.839  -101.934   200.773    -0.679   -13.903    -1.223
  15    -248.207   114.715   133.492  -179.031   -58.763    53.112
  16    -241.832   106.739   135.093   188.025   -54.399   -52.241
  17    -248.126   114.712   133.413  -178.955   -59.251    52.917
  18    -241.855   106.927   134.928   188.001   -54.760   -52.192
  19     168.390    -6.081  -162.309   152.390  -106.836   172.199
  20     174.529    -2.125  -172.403  -147.722  -102.696  -171.859
  21     175.047    -2.473  -172.574  -147.238  -102.281  -172.208
  22     168.794    -5.558  -163.236   151.853  -106.910   172.265
```

For an error bar it is repeated in LAK, on a 4×3×2 mesh of k-points. Its settings, its last cycles and its gradients are:

```
ENCUT = 600
LASPH = True
EDIFF = 4.4e-06
ISMEAR = 0
SIGMA = 0.03
METAGGA = LAK
LEFG = True

       N       E                     dE             d eps       ncg     rms          rms(c)
DAV:   8     0.790664092353E+02    0.39982E-04   -0.31431E-04  2840   0.542E-02    0.176E-02
DAV:   9     0.790664244557E+02    0.15220E-04   -0.22753E-05  2784   0.222E-02    0.114E-02
DAV:  10     0.790664262027E+02    0.17471E-05   -0.12632E-05  2576   0.150E-02
   1 F= 0.79066426E+02 E0= 0.79066426E+02  d E =-.768368E-12

Electric field gradients (V/A^2)
---------------------------------------------------------------------
 ion       V_xx      V_yy      V_zz      V_xy      V_xz      V_yz
---------------------------------------------------------------------
   1       2.406    -2.037    -0.369    -2.206     4.152    -1.605
   2       3.299    -3.300     0.000     2.217     3.380     1.616
   3       0.404    -0.138    -0.266     0.454     0.409     0.049
   4       0.398    -0.121    -0.277     0.467     0.415     0.072
   5       2.386    -1.995    -0.390    -2.136     4.174    -1.598
   6       3.280    -3.313     0.033     2.143     3.399     1.584
   7     -98.328  -101.474   199.802    -0.848   -13.750    -1.854
   8     -37.740   100.688   -62.948   110.428    50.293    89.286
   9     -37.415   106.162   -68.747  -111.321    49.531   -83.332
  10     175.535  -100.987   -74.548    -0.639   -84.112     0.170
  11     -37.499   106.245   -68.746  -111.157    49.561   -83.589
  12     175.506  -100.933   -74.572    -0.494   -84.186     0.235
  13     -37.829   100.973   -63.144   110.380    50.190    89.267
  14     -98.443  -101.506   199.948    -0.806   -13.936    -1.466
  15    -262.271   120.373   141.898  -187.629   -61.517    54.103
  16    -255.631   111.778   143.853   196.888   -56.088   -53.554
  17    -262.265   120.345   141.920  -187.575   -62.026    53.927
  18    -255.648   111.958   143.690   196.868   -56.449   -53.517
  19     174.922    -8.476  -166.446   161.754  -109.354   175.578
  20     181.398    -4.040  -177.358  -157.271  -105.266  -175.039
  21     181.928    -4.392  -177.537  -156.779  -104.833  -175.395
  22     175.349    -7.973  -167.376   161.224  -109.452   175.671
```

At Cl7, atom 13 of the table, the tensor's principal values are -99.29, -102.61 and 201.90 V/Å². As 1 V/Å² is 10²⁰ V/m², Vzz = 20.190×10²¹ V/m², and η = |-9.929 − (-10.261)|/20.190 = 0.02. Its coupling is C_Q = eQVzz/h = 0.02418 × (-81.7) × (20.190) = -39.886 MHz.

| Site | Atoms | Vzz (10²¹ V/m²) | η |
| --- | --- | --- | --- |
| Si1 | 1 | +0.585 ± 0.044 | 0.09 ± 0.02 |
| Si2 | 1 | +0.581 ± 0.038 | 0.30 ± 0.02 |
| Si3 | 1 | +0.076 ± 0.004 | 0.51 ± 0.14 |
| Si4 | 1 | +0.079 ± 0.003 | 0.47 ± 0.13 |
| Si5 | 1 | +0.581 ± 0.044 | 0.12 ± 0.03 |
| Si6 | 1 | +0.578 ± 0.039 | 0.30 ± 0.02 |
| Cl1 | 1 | +20.135 ± 0.090 | 0.01 ± <0.01 |
| Cl2 | 1 | +20.190 ± 0.039 | 0.02 ± <0.01 |
| Cl3 | 1 | +20.179 ± 0.023 | 0.04 ± <0.01 |
| Cl4 | 1 | +20.166 ± 0.047 | 0.01 ± <0.01 |
| Cl5 | 1 | +20.188 ± 0.025 | 0.04 ± 0.01 |
| Cl6 | 1 | +20.166 ± 0.045 | 0.01 ± <0.01 |
| Cl7 | 1 | +20.190 ± 0.033 | 0.02 ± <0.01 |
| Cl8 | 1 | +20.142 ± 0.082 | 0.01 ± <0.01 |
| Se1 | 1 | -32.427 ± 1.746 | 0.47 ± 0.01 |
| Se2 | 1 | -32.578 ± 1.732 | 0.46 ± 0.01 |
| Se3 | 1 | -32.423 ± 1.755 | 0.47 ± 0.01 |
| Se4 | 1 | -32.580 ± 1.732 | 0.46 ± 0.01 |
| Se5 | 1 | -33.379 ± 1.002 | 0.54 ± 0.03 |
| Se6 | 1 | -33.395 ± 1.012 | 0.55 ± 0.03 |
| Se7 | 1 | -33.403 ± 1.011 | 0.55 ± 0.03 |
| Se8 | 1 | -33.402 ± 1.005 | 0.54 ± 0.03 |

| Site | Nucleus | C_Q (MHz) | Lines with no applied or hyperfine field (MHz) |
| --- | --- | --- | --- |
| Cl1 | ³⁵Cl | -39.8 ± 0.2 | 19.9 |
| Cl2 | ³⁵Cl | -39.9 ± 0.1 | 19.9 |
| Cl3 | ³⁵Cl | -39.9 ± <0.1 | 19.9 |
| Cl4 | ³⁵Cl | -39.8 ± 0.1 | 19.9 |
| Cl5 | ³⁵Cl | -39.9 ± <0.1 | 19.9 |
| Cl6 | ³⁵Cl | -39.8 ± 0.1 | 19.9 |
| Cl7 | ³⁵Cl | -39.9 ± 0.1 | 19.9 |
| Cl8 | ³⁵Cl | -39.8 ± 0.2 | 19.9 |

## SiSe2, a competing phase

Within 0.02 Å its space group is P21/c, and its cell of 12 atoms has these vectors in Å, which fix x, y and z: a₁ = (-1.4478, 0.0000, 5.9824); a₂ = (6.4621, 0.0000, 0.0512); a₃ = (0.0000, 8.2627, 0.0000). Each atom's number in VASP's tables for this cell (a supercell has its own), its site and its fractional coordinates are:

```
  1 Si1   0.61836 0.62289 0.36507
  2 Si1   0.88164 0.37711 0.86507
  3 Si1   0.38164 0.37711 0.63493
  4 Si1   0.11836 0.62289 0.13493
  5 Se1   0.51129 0.73608 0.60880
  6 Se1   0.98871 0.26392 0.10880
  7 Se1   0.48871 0.26392 0.39120
  8 Se1   0.01129 0.73608 0.89120
  9 Se2   0.49580 0.75611 0.13620
 10 Se2   0.00420 0.24389 0.63620
 11 Se2   0.50420 0.24389 0.86380
 12 Se2   0.99580 0.75611 0.36380
```

| Site | Atoms in the cell | Neighbours (within 1.2 times either atom's nearest, as they are or scaled by covalent radii, with no atom but hydrogen between; a cation among anions lists only those) |
| --- | --- | --- |
| Si1 | 4 | 4 Se at 2.28–2.29 Å |
| Se1 | 4 | 2 Si at 2.29 Å |
| Se2 | 4 | 2 Si at 2.28–2.29 Å |

The main run is in r²SCAN, on a 4×4×3 mesh of k-points. Its settings, its last cycles and its gradients are:

```
ENCUT = 600
LASPH = True
EDIFF = 2.4e-06
ISMEAR = 0
SIGMA = 0.03
METAGGA = R2SCAN
LEFG = True

       N       E                     dE             d eps       ncg     rms          rms(c)
DAV:   6    -0.155810882827E+03   -0.26543E-04   -0.20086E-04  2300   0.576E-02    0.284E-02
DAV:   7    -0.155810876597E+03    0.62303E-05   -0.90615E-06  2036   0.132E-02    0.175E-02
DAV:   8    -0.155810875635E+03    0.96182E-06   -0.49752E-06  1288   0.851E-03
   1 F= -.15581088E+03 E0= -.15581088E+03  d E =-.196420E-15

Electric field gradients (V/A^2)
---------------------------------------------------------------------
 ion       V_xx      V_yy      V_zz      V_xy      V_xz      V_yz
---------------------------------------------------------------------
   1       1.690    -3.042     1.352     2.042    -4.208    -1.481
   2       1.690    -3.042     1.352    -2.042    -4.208     1.481
   3       1.690    -3.042     1.352     2.042    -4.208    -1.481
   4       1.690    -3.042     1.352    -2.042    -4.208     1.481
   5      76.158   114.096  -190.254    -3.017   139.099  -190.856
   6      76.158   114.096  -190.254     3.017   139.099   190.856
   7      76.158   114.096  -190.254    -3.017   139.099  -190.856
   8      76.158   114.096  -190.254     3.017   139.099   190.856
   9    -211.603    14.982   196.622  -197.729    14.761   106.035
  10    -211.603    14.982   196.622   197.729    14.761  -106.035
  11    -211.603    14.982   196.622  -197.729    14.761   106.035
  12    -211.603    14.982   196.622   197.729    14.761  -106.035
```

For an error bar it is repeated in LAK, on a 4×4×3 mesh of k-points. Its settings, its last cycles and its gradients are:

```
ENCUT = 600
LASPH = True
EDIFF = 2.4e-06
ISMEAR = 0
SIGMA = 0.03
METAGGA = LAK
LEFG = True

       N       E                     dE             d eps       ncg     rms          rms(c)
DAV:   6     0.969140862528E+02   -0.48611E-04   -0.23196E-04  2072   0.718E-02    0.246E-02
DAV:   7     0.969140477045E+02   -0.38548E-04   -0.88333E-05  1912   0.560E-02    0.608E-03
DAV:   8     0.969140492928E+02    0.15884E-05   -0.36631E-06  1584   0.940E-03
   1 F= 0.96914049E+02 E0= 0.96914049E+02  d E =-.167574E-14

Electric field gradients (V/A^2)
---------------------------------------------------------------------
 ion       V_xx      V_yy      V_zz      V_xy      V_xz      V_yz
---------------------------------------------------------------------
   1       2.279    -3.304     1.024     2.243    -4.454    -1.532
   2       2.279    -3.304     1.024    -2.243    -4.454     1.532
   3       2.279    -3.304     1.024     2.243    -4.454    -1.532
   4       2.279    -3.304     1.024    -2.243    -4.454     1.532
   5      80.798   120.166  -200.964    -1.853   145.922  -200.084
   6      80.798   120.166  -200.964     1.853   145.922   200.084
   7      80.798   120.166  -200.964    -1.853   145.922  -200.084
   8      80.798   120.166  -200.964     1.853   145.922   200.084
   9    -219.465    14.694   204.771  -204.073    13.924   114.902
  10    -219.465    14.694   204.771   204.073    13.924  -114.902
  11    -219.465    14.694   204.771  -204.073    13.924   114.902
  12    -219.465    14.694   204.771   204.073    13.924  -114.902
```

At Se2, atom 9 of the table, the tensor's principal values are 75.62, 259.01 and -334.62 V/Å². As 1 V/Å² is 10²⁰ V/m², Vzz = -33.462×10²¹ V/m², and η = |7.562 − (25.901)|/33.462 = 0.55.

| Site | Atoms | Vzz (10²¹ V/m²) | η |
| --- | --- | --- | --- |
| Si1 | 4 | +0.639 ± 0.047 | 0.19 ± <0.01 |
| Se1 | 4 | -32.159 ± 1.689 | 0.47 ± 0.01 |
| Se2 | 4 | -33.462 ± 1.212 | 0.55 ± 0.03 |

## SiCl4, a competing phase

Within 0.02 Å its space group is Pa-3, and its cell of 40 atoms has these vectors in Å, which fix x, y and z: a₁ = (10.2911, 0.0000, 0.0000); a₂ = (0.0000, 10.2911, 0.0000); a₃ = (0.0000, 0.0000, 10.2911). Each atom's number in VASP's tables for this cell (a supercell has its own), its site and its fractional coordinates are:

```
  1 Si1   0.86942 0.13058 0.63058
  2 Si1   0.63058 0.63058 0.63058
  3 Si1   0.36942 0.36942 0.36942
  4 Si1   0.63058 0.86942 0.13058
  5 Si1   0.13058 0.63058 0.86942
  6 Si1   0.36942 0.13058 0.86942
  7 Si1   0.86942 0.36942 0.13058
  8 Si1   0.13058 0.86942 0.36942
  9 Cl1   0.75612 0.25612 0.24388
 10 Cl2   0.24413 0.97795 0.48753
 11 Cl2   0.01247 0.74413 0.97795
 12 Cl2   0.25587 0.47795 0.48753
 13 Cl2   0.52205 0.51247 0.74413
 14 Cl1   0.24388 0.74388 0.75612
 15 Cl1   0.24388 0.75612 0.25612
 16 Cl2   0.01247 0.75587 0.47795
 17 Cl2   0.52205 0.98753 0.24413
 18 Cl2   0.97795 0.01247 0.74413
 19 Cl2   0.02205 0.98753 0.25587
 20 Cl2   0.47795 0.01247 0.75587
 21 Cl2   0.48753 0.24413 0.97795
 22 Cl2   0.75587 0.47795 0.01247
 23 Cl2   0.02205 0.51247 0.75587
 24 Cl2   0.74413 0.97795 0.01247
 25 Cl1   0.74388 0.74388 0.74388
 26 Cl1   0.74388 0.75612 0.24388
 27 Cl2   0.51247 0.75587 0.02205
 28 Cl2   0.25587 0.02205 0.98753
 29 Cl2   0.47795 0.48753 0.25587
 30 Cl2   0.51247 0.74413 0.52205
 31 Cl2   0.24413 0.52205 0.98753
 32 Cl2   0.74413 0.52205 0.51247
 33 Cl2   0.97795 0.48753 0.24413
 34 Cl1   0.25612 0.24388 0.75612
 35 Cl2   0.98753 0.25587 0.02205
 36 Cl1   0.75612 0.24388 0.74388
 37 Cl1   0.25612 0.25612 0.25612
 38 Cl2   0.48753 0.25587 0.47795
 39 Cl2   0.75587 0.02205 0.51247
 40 Cl2   0.98753 0.24413 0.52205
```

| Site | Atoms in the cell | Neighbours (within 1.2 times either atom's nearest, as they are or scaled by covalent radii, with no atom but hydrogen between; a cation among anions lists only those) |
| --- | --- | --- |
| Si1 | 8 | 4 Cl at 2.02 Å |
| Cl1 | 8 | 1 Si at 2.02 Å |
| Cl2 | 24 | 1 Si at 2.02 Å |

The main run is in r²SCAN, on a 3×3×3 mesh of k-points. Its settings, its last cycles and its gradients are:

```
ENCUT = 600
LASPH = True
EDIFF = 8e-06
ISMEAR = 0
SIGMA = 0.03
METAGGA = R2SCAN
LEFG = True

       N       E                     dE             d eps       ncg     rms          rms(c)
DAV:   5    -0.320706704295E+03   -0.68550E-05   -0.88583E-04  1564   0.665E-02    0.101E-01
DAV:   6    -0.320706754939E+03   -0.50644E-04   -0.12380E-04  1480   0.292E-02    0.343E-02
DAV:   7    -0.320706761254E+03   -0.63153E-05   -0.18969E-05  1048   0.138E-02
   1 F= -.32070676E+03 E0= -.32070676E+03  d E =-.575651E-11

Electric field gradients (V/A^2)
---------------------------------------------------------------------
 ion       V_xx      V_yy      V_zz      V_xy      V_xz      V_yz
---------------------------------------------------------------------
   1      -0.000     0.000    -0.000     0.323     0.323    -0.323
   2      -0.000     0.000     0.000    -0.323    -0.323    -0.323
   3       0.000    -0.000    -0.000    -0.323    -0.323    -0.323
   4       0.000    -0.000    -0.000     0.323    -0.323     0.323
   5      -0.000     0.000     0.000    -0.323     0.323     0.323
   6       0.000     0.000    -0.000     0.323    -0.323     0.323
   7       0.000     0.000    -0.000    -0.323     0.323     0.323
   8      -0.000    -0.000     0.000     0.323     0.323    -0.323
   9      -0.000     0.000     0.000   100.475  -100.475  -100.475
  10       2.087    -9.582     7.495    96.219   105.136   100.453
  11       7.495     2.087    -9.582  -105.136  -100.453    96.219
  12       2.087    -9.582     7.495   -96.219  -105.136   100.453
  13      -9.582     7.495     2.087   100.453   -96.219  -105.136
  14      -0.000     0.000    -0.000   100.475  -100.475  -100.475
  15      -0.000    -0.000     0.000  -100.475  -100.475   100.475
  16       7.495     2.087    -9.582   105.136  -100.453   -96.219
  17      -9.582     7.495     2.087  -100.453   -96.219   105.136
  18      -9.582     7.495     2.087  -100.453    96.219  -105.136
  19      -9.582     7.495     2.087  -100.453    96.219  -105.136
  20      -9.582     7.495     2.087  -100.453   -96.219   105.136
  21       7.495     2.087    -9.582   105.136   100.453    96.219
  22       2.087    -9.582     7.495   -96.219   105.136  -100.453
  23      -9.582     7.495     2.087   100.453    96.219   105.136
  24       2.087    -9.582     7.495    96.219  -105.136  -100.453
  25       0.000     0.000    -0.000   100.475   100.475   100.475
  26      -0.000     0.000    -0.000  -100.475   100.475  -100.475
  27       7.495     2.087    -9.582   105.136   100.453    96.219
  28       2.087    -9.582     7.495    96.219  -105.136  -100.453
  29      -9.582     7.495     2.087   100.453   -96.219  -105.136
  30       7.495     2.087    -9.582  -105.136   100.453   -96.219
  31       2.087    -9.582     7.495   -96.219   105.136  -100.453
  32       2.087    -9.582     7.495   -96.219  -105.136   100.453
  33      -9.582     7.495     2.087   100.453    96.219   105.136
  34       0.000    -0.000    -0.000  -100.475   100.475  -100.475
  35       7.495     2.087    -9.582  -105.136  -100.453    96.219
  36      -0.000     0.000    -0.000  -100.475  -100.475   100.475
  37       0.000    -0.000    -0.000   100.475   100.475   100.475
  38       7.495     2.087    -9.582  -105.136   100.453   -96.219
  39       2.087    -9.582     7.495    96.219   105.136   100.453
  40       7.495     2.087    -9.582   105.136  -100.453   -96.219
```

For an error bar it is repeated in LAK, on a 3×3×3 mesh of k-points. Its settings, its last cycles and its gradients are:

```
ENCUT = 600
LASPH = True
EDIFF = 8e-06
ISMEAR = 0
SIGMA = 0.03
METAGGA = LAK
LEFG = True

       N       E                     dE             d eps       ncg     rms          rms(c)
DAV:   7    -0.717486486227E+02   -0.19556E-03   -0.29424E-04  1536   0.498E-02    0.328E-02
DAV:   8    -0.717486594463E+02   -0.10824E-04   -0.24475E-05  1144   0.145E-02    0.160E-02
DAV:   9    -0.717486543838E+02    0.50625E-05   -0.93645E-06   744   0.746E-03
   1 F= -.71748654E+02 E0= -.71748654E+02  d E =-.157824E-13

Electric field gradients (V/A^2)
---------------------------------------------------------------------
 ion       V_xx      V_yy      V_zz      V_xy      V_xz      V_yz
---------------------------------------------------------------------
   1      -0.000     0.000    -0.000     0.361     0.361    -0.361
   2      -0.000     0.000     0.000    -0.361    -0.361    -0.361
   3      -0.000     0.000     0.000    -0.361    -0.361    -0.361
   4      -0.000     0.000     0.000     0.361    -0.361     0.361
   5      -0.000     0.000    -0.000    -0.361     0.361     0.361
   6      -0.000     0.000    -0.000     0.361    -0.361     0.361
   7      -0.000     0.000     0.000    -0.361     0.361     0.361
   8      -0.000     0.000     0.000     0.361     0.361    -0.361
   9      -0.000     0.000     0.000   100.218  -100.218  -100.218
  10       2.243    -9.543     7.301    96.000   104.844   100.316
  11       7.301     2.243    -9.543  -104.844  -100.316    96.000
  12       2.243    -9.543     7.301   -96.000  -104.844   100.316
  13      -9.543     7.301     2.243   100.316   -96.000  -104.844
  14      -0.000     0.000    -0.000   100.218  -100.218  -100.218
  15      -0.000    -0.000     0.000  -100.218  -100.218   100.218
  16       7.301     2.243    -9.543   104.844  -100.316   -96.000
  17      -9.543     7.301     2.243  -100.316   -96.000   104.844
  18      -9.543     7.301     2.243  -100.316    96.000  -104.844
  19      -9.543     7.301     2.243  -100.316    96.000  -104.844
  20      -9.543     7.301     2.243  -100.316   -96.000   104.844
  21       7.301     2.243    -9.543   104.844   100.316    96.000
  22       2.243    -9.543     7.301   -96.000   104.844  -100.316
  23      -9.543     7.301     2.243   100.316    96.000   104.844
  24       2.243    -9.543     7.301    96.000  -104.844  -100.316
  25       0.000    -0.000    -0.000   100.218   100.218   100.218
  26      -0.000    -0.000    -0.000  -100.218   100.218  -100.218
  27       7.301     2.243    -9.543   104.844   100.316    96.000
  28       2.243    -9.543     7.301    96.000  -104.844  -100.316
  29      -9.543     7.301     2.243   100.316   -96.000  -104.844
  30       7.301     2.243    -9.543  -104.844   100.316   -96.000
  31       2.243    -9.543     7.301   -96.000   104.844  -100.316
  32       2.243    -9.543     7.301   -96.000  -104.844   100.316
  33      -9.543     7.301     2.243   100.316    96.000   104.844
  34      -0.000    -0.000    -0.000  -100.218   100.218  -100.218
  35       7.301     2.243    -9.543  -104.844  -100.316    96.000
  36      -0.000    -0.000    -0.000  -100.218  -100.218   100.218
  37       0.000    -0.000     0.000   100.218   100.218   100.218
  38       7.301     2.243    -9.543  -104.844   100.316   -96.000
  39       2.243    -9.543     7.301    96.000   104.844   100.316
  40       7.301     2.243    -9.543   104.844  -100.316   -96.000
```

At Cl2, atom 10 of the table, the tensor's principal values are -99.70, -101.88 and 201.59 V/Å². As 1 V/Å² is 10²⁰ V/m², Vzz = 20.159×10²¹ V/m², and η = |-9.970 − (-10.188)|/20.159 = 0.01. Its coupling is C_Q = eQVzz/h = 0.02418 × (-81.7) × (20.159) = -39.823 MHz.

| Site | Atoms | Vzz (10²¹ V/m²) | η |
| --- | --- | --- | --- |
| Si1 | 8 | -0.065 ± 0.008 | 0.00 ± <0.01 |
| Cl1 | 8 | +20.095 ± 0.051 | 0.00 ± <0.01 |
| Cl2 | 24 | +20.159 ± 0.044 | 0.01 ± <0.01 |

| Site | Nucleus | C_Q (MHz) | Lines with no applied or hyperfine field (MHz) |
| --- | --- | --- | --- |
| Cl1 | ³⁵Cl | -39.7 ± 0.1 | 19.8 |
| Cl2 | ³⁵Cl | -39.8 ± 0.1 | 19.9 |

## Pictures

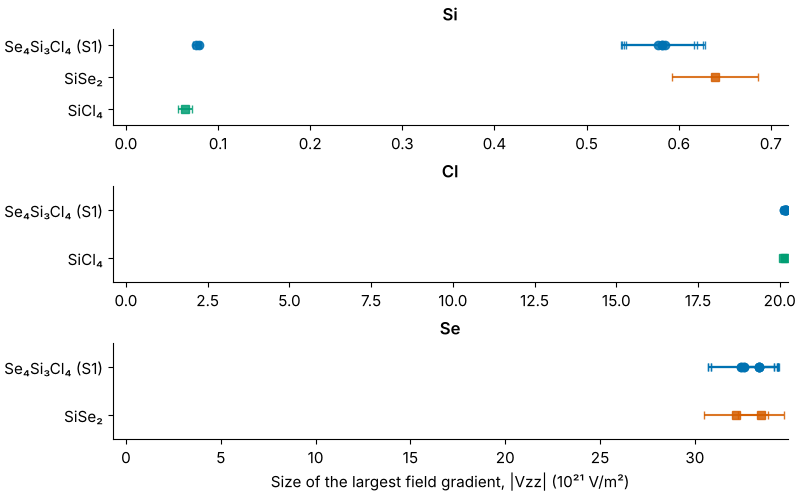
The size of the largest principal field gradient, |Vzz|, at each site of Se4Si3Cl4 (S1), as circles, and of its competing phases, as squares, in VASP's r²SCAN. A bar is the change to LAK. Each element has its own scale.

## Wall times

Each is the whole time from the start to the converged result. Like runs can differ several times over from one machine to another.

```
VASP, r²SCAN, field gradients, Se4Si3Cl4 (S1), 22 atoms, 600 eV, 4×3×2 k-points: 2.5 min on 16 virtual CPU cores (AMD EPYC)
VASP, LAK, field gradients, Se4Si3Cl4 (S1), 22 atoms, 600 eV, 4×3×2 k-points: 3.7 min on 16 virtual CPU cores (AMD EPYC)
VASP, r²SCAN, field gradients, SiSe2, 12 atoms, 600 eV, 4×4×3 k-points: 1.1 min on 16 virtual CPU cores (AMD EPYC)
VASP, LAK, field gradients, SiSe2, 12 atoms, 600 eV, 4×4×3 k-points: 0.92 min on 16 virtual CPU cores (AMD EPYC)
VASP, r²SCAN, field gradients, SiCl4, 40 atoms, 600 eV, 3×3×3 k-points: 2.4 min on 16 virtual CPU cores (Intel(R) Xeon(R) Processor)
VASP, LAK, field gradients, SiCl4, 40 atoms, 600 eV, 3×3×3 k-points: 3.2 min on 16 virtual CPU cores (AMD EPYC)
```

Further known sources of error: the PAW files or their frozen cores.
